# Photoelasticity: YMnCNO3, polymorph S17

The nominal charges in YMnCNO3 are Y +3, Mn +2, C +4, N -3 and O -2.

The modes are from r²SCAN+rVV10 with a Hubbard U of 3.85 eV on Mn, and the response to a field from HSE06, in our DFT code. The log of the vibrations tells of the spins and the U.

A strain changes the refractive indices. The photoelastic tensor p is the slope of the inverse of ε∞ against the strain.

The relaxed cell was strained in each of the six ways, in both senses, with the atoms held at their fractional places. The stress in GPa, positive in tension, and the forces in eV/Å are from r²SCAN+rVV10 with a Hubbard U of 3.85 eV on Mn on a mesh of 8×4×2 k-points. ε∞ is from HSE06 on a mesh of 4×3×1. Shears are engineering strains, and tensors are listed as xx, yy, zz, yz, xz and xy. Our DFT code returned:

```
strain xx +1%
stress 2.0394 0.9840 0.8874 -0.0413 -0.0517 0.2173
ε∞ 3.399012 3.421982 4.090405 0.160244 0.014167 0.067022
C1 -0.00011 0.00746 0.02270
C2 0.05500 0.05907 -0.00888
C3 0.00623 0.00588 0.04171
C4 0.03877 0.03678 -0.00975
N1 -0.00740 -0.03614 -0.05194
N2 0.00570 0.04149 0.08918
N3 -0.00177 -0.03282 -0.07611
N4 0.01640 0.00553 0.01016
O1 0.10280 0.09690 0.10795
O2 0.07918 0.11226 -0.03930
O3 -0.22016 -0.24914 -0.03469
O4 -0.00131 -0.01988 0.08452
O5 0.00279 0.03480 -0.05382
O6 0.03620 0.01444 0.01896
O7 -0.15100 -0.16425 0.10755
O8 0.07571 0.08520 -0.00884
O9 0.06549 0.04960 -0.07011
O10 -0.00770 -0.04065 0.02137
O11 0.00501 0.01237 -0.10426
O12 0.02756 0.03005 0.03542
Mn1 -0.01482 -0.04038 -0.05036
Mn2 0.00474 -0.01994 -0.07947
Mn3 -0.03566 0.00252 0.01608
Mn4 -0.04654 0.00591 -0.01989
Y1 -0.01287 0.01532 -0.07235
Y2 -0.00748 -0.02312 0.09242
Y3 -0.00507 0.02822 -0.07572
Y4 -0.00970 -0.01753 0.10749

strain xx -1%
stress -2.1684 -1.0232 -0.9492 0.0302 0.0522 -0.2252
ε∞ 3.416686 3.433682 4.140227 0.168357 0.016198 0.068035
C1 0.00002 -0.00748 -0.02195
C2 -0.06334 -0.06813 0.00692
C3 -0.00588 -0.00629 -0.04341
C4 -0.04533 -0.04397 0.01189
N1 0.00741 0.03938 0.05131
N2 -0.00619 -0.04463 -0.09543
N3 0.00167 0.03836 0.08020
N4 -0.01642 -0.00424 -0.01093
O1 -0.10219 -0.10042 -0.11016
O2 -0.07982 -0.11920 0.03938
O3 0.22829 0.26376 0.03609
O4 0.00093 0.02023 -0.09659
O5 -0.00264 -0.03663 0.06292
O6 -0.03571 -0.01615 -0.02024
O7 0.15506 0.17257 -0.11088
O8 -0.07408 -0.08620 0.00920
O9 -0.06441 -0.05146 0.07025
O10 0.00641 0.04361 -0.03035
O11 -0.00524 -0.01272 0.11623
O12 -0.02642 -0.03265 -0.04291
Mn1 0.01505 0.04306 0.05558
Mn2 -0.00559 0.02243 0.08824
Mn3 0.03556 -0.00342 -0.01513
Mn4 0.04587 -0.00428 0.02190
Y1 0.01377 -0.01819 0.08010
Y2 0.00810 0.02536 -0.10034
Y3 0.00498 -0.03123 0.08305
Y4 0.01009 0.01849 -0.11495

strain yy +1%
stress 0.9754 2.2350 1.0176 0.0806 -0.0345 0.2591
ε∞ 3.400299 3.416093 4.091666 0.164460 0.014762 0.068466
C1 0.00066 -0.01608 0.01346
C2 0.05610 0.05692 0.03065
C3 0.00103 -0.00682 -0.00985
C4 0.04549 -0.04043 -0.14892
N1 -0.00238 0.04065 0.04396
N2 0.00140 -0.01819 -0.11344
N3 -0.00619 0.04744 -0.07309
N4 0.03127 0.00520 0.05833
O1 0.06822 0.09905 0.05768
O2 0.09428 0.04827 -0.06565
O3 -0.21651 -0.19417 -0.00753
O4 -0.01218 -0.03318 -0.03525
O5 0.00612 -0.04945 0.03734
O6 0.01003 0.03196 -0.01227
O7 -0.23773 -0.26556 0.03294
O8 0.18190 0.35274 0.19367
O9 0.01114 -0.03535 -0.06442
O10 -0.02198 -0.03609 -0.01509
O11 0.00000 0.00426 0.03804
O12 0.03028 0.01667 -0.02645
Mn1 0.00723 0.00088 0.04659
Mn2 -0.00923 0.06481 -0.03580
Mn3 -0.01304 -0.01337 0.03937
Mn4 -0.00836 0.00013 -0.03388
Y1 -0.00431 -0.05736 -0.03082
Y2 -0.00100 0.04223 0.08814
Y3 -0.00182 -0.08297 -0.04750
Y4 -0.01045 0.03779 0.03978

strain yy -1%
stress -1.0322 -2.3833 -1.0749 -0.0751 0.0340 -0.2726
ε∞ 3.415141 3.440027 4.138880 0.164041 0.015588 0.066553
C1 -0.00087 0.01595 -0.01478
C2 -0.06265 -0.06234 -0.03231
C3 -0.00112 0.00635 0.00806
C4 -0.04926 0.04723 0.16592
N1 0.00209 -0.03806 -0.04114
N2 -0.00156 0.01786 0.11552
N3 0.00635 -0.05233 0.07724
N4 -0.03332 -0.00436 -0.05961
O1 -0.06958 -0.10121 -0.05917
O2 -0.09712 -0.04269 0.06636
O3 0.22770 0.19940 0.00692
O4 0.01287 0.04178 0.04329
O5 -0.00640 0.05483 -0.04932
O6 -0.00860 -0.03417 0.01530
O7 0.25365 0.27705 -0.03366
O8 -0.19403 -0.37264 -0.20835
O9 -0.00852 0.03825 0.06133
O10 0.02213 0.04323 0.02013
O11 0.00023 -0.01017 -0.04837
O12 -0.03034 -0.02171 0.02945
Mn1 -0.00871 -0.00342 -0.04872
Mn2 0.00963 -0.07691 0.03902
Mn3 0.01221 0.01163 -0.03749
Mn4 0.00663 -0.00022 0.03457
Y1 0.00491 0.06303 0.03739
Y2 0.00128 -0.04775 -0.09812
Y3 0.00119 0.09082 0.05580
Y4 0.01116 -0.03946 -0.04524

strain zz +1%
stress 0.8862 1.0120 4.6681 0.5164 0.0290 0.1493
ε∞ 3.398010 3.421547 4.134282 0.165641 0.015060 0.067603
C1 0.00152 0.04674 0.09312
C2 -0.06252 -0.03947 -0.14263
C3 0.01124 -0.01025 0.00926
C4 -0.02843 -0.02339 0.05579
N1 -0.01770 0.32617 0.65529
N2 0.02027 -0.33625 -0.81207
N3 0.12604 0.04526 0.87254
N4 -0.13357 -0.03201 -0.94337
O1 0.14986 0.10108 0.54839
O2 0.05713 0.10445 -0.29839
O3 -0.12484 -0.12539 -0.00021
O4 0.00178 0.05437 0.04018
O5 -0.00303 0.01257 -0.06045
O6 0.01362 -0.00326 0.00552
O7 -0.12878 -0.08535 0.08531
O8 0.02875 0.17581 0.19812
O9 0.14806 -0.08094 -0.40743
O10 -0.01397 0.04041 0.02626
O11 -0.00306 -0.04103 -0.03989
O12 0.02875 0.00179 -0.01908
Mn1 -0.00275 -0.05259 0.01153
Mn2 -0.01114 -0.03228 -0.02335
Mn3 -0.00573 0.01636 0.10900
Mn4 -0.03210 0.05039 -0.00681
Y1 -0.00847 -0.07182 -0.06442
Y2 -0.01103 0.00578 0.01013
Y3 -0.00341 -0.03190 -0.03675
Y4 0.00350 -0.01527 0.13443

strain zz -1%
stress -0.9503 -1.0806 -4.9463 -0.5602 -0.0346 -0.1578
ε∞ 3.417678 3.434326 4.096485 0.162812 0.015310 0.067455
C1 -0.00153 -0.05103 -0.09818
C2 0.08289 0.05805 0.15570
C3 -0.01136 0.01024 -0.01195
C4 0.03895 0.02234 -0.08483
N1 0.01906 -0.35491 -0.70398
N2 -0.02222 0.36645 0.86911
N3 -0.13938 -0.04793 -0.94990
N4 0.14712 0.03688 1.02355
O1 -0.16441 -0.11072 -0.59476
O2 -0.06548 -0.11665 0.32986
O3 0.12415 0.12688 -0.00305
O4 -0.00201 -0.05808 -0.04357
O5 0.00357 -0.01541 0.06337
O6 -0.01317 0.00319 -0.00354
O7 0.13272 0.08615 -0.08056
O8 -0.02984 -0.18490 -0.20390
O9 -0.16285 0.08890 0.44425
O10 0.01414 -0.04171 -0.02851
O11 0.00318 0.04259 0.04259
O12 -0.02935 -0.00106 0.01872
Mn1 0.00298 0.05426 -0.01358
Mn2 0.01145 0.03660 0.02021
Mn3 0.00536 -0.01665 -0.11090
Mn4 0.03262 -0.05129 0.00479
Y1 0.00978 0.07421 0.06081
Y2 0.01345 -0.00646 0.00124
Y3 0.00356 0.03478 0.03074
Y4 -0.00339 0.01524 -0.13373

strain yz +2%
stress -0.0984 0.1079 1.0055 2.0060 0.3699 -0.0452
ε∞ 3.411012 3.435524 4.133849 0.168696 0.014448 0.067188
C1 0.00041 0.00083 0.02529
C2 0.02638 0.03993 -0.22412
C3 0.00996 -0.00553 -0.03291
C4 -0.19963 -0.36894 -0.04838
N1 -0.04382 0.12002 0.68168
N2 0.02854 -0.26207 -0.64236
N3 0.00766 -0.09236 0.09666
N4 0.01687 0.00930 -0.08137
O1 0.19305 0.18614 0.26648
O2 -0.17962 -0.14625 0.30322
O3 -0.03683 -0.05540 -0.24677
O4 0.00929 -0.05528 0.13450
O5 -0.00383 0.10322 -0.01211
O6 0.00795 -0.00386 -0.02085
O7 0.18169 0.13402 -0.20887
O8 0.10408 0.42528 0.40802
O9 -0.06113 -0.17285 -0.16305
O10 0.02385 -0.03504 0.06019
O11 0.00614 0.08555 -0.10626
O12 0.03366 -0.05011 -0.00947
Mn1 -0.02053 0.07205 -0.13463
Mn2 -0.00516 -0.02705 -0.06958
Mn3 -0.08854 0.09169 -0.02587
Mn4 -0.03593 -0.05349 0.08783
Y1 0.02535 -0.05484 -0.08001
Y2 0.00512 0.11218 0.02862
Y3 -0.00441 -0.04557 -0.04929
Y4 -0.00058 0.04840 0.06339

strain yz -2%
stress 0.0451 -0.2035 -1.1461 -1.9989 -0.3656 0.0356
ε∞ 3.405043 3.420803 4.097418 0.159846 0.015832 0.067939
C1 -0.00051 -0.00046 -0.02828
C2 -0.01332 -0.02944 0.22110
C3 -0.00983 0.00368 0.03586
C4 0.20008 0.39340 0.07061
N1 0.04341 -0.13027 -0.70132
N2 -0.03049 0.26497 0.67940
N3 -0.00697 0.08986 -0.08068
N4 -0.02052 -0.01061 0.06858
O1 -0.20422 -0.19300 -0.27728
O2 0.16776 0.13846 -0.29341
O3 0.04672 0.05692 0.24684
O4 -0.00786 0.04997 -0.12400
O5 0.00415 -0.10576 0.00667
O6 -0.00750 0.00333 0.02412
O7 -0.16841 -0.13348 0.21031
O8 -0.11620 -0.45819 -0.43546
O9 0.05914 0.17833 0.16898
O10 -0.02085 0.03333 -0.05358
O11 -0.00568 -0.07993 0.09716
O12 -0.03717 0.05066 0.01692
Mn1 0.01892 -0.06730 0.12561
Mn2 0.00721 0.03088 0.06629
Mn3 0.08885 -0.09155 0.01306
Mn4 0.03681 0.05050 -0.08662
Y1 -0.02408 0.06803 0.08890
Y2 -0.00552 -0.11341 -0.03659
Y3 0.00456 0.05315 0.04745
Y4 0.00150 -0.05211 -0.07062

strain xz +2%
stress -0.1733 -0.1009 0.0027 0.3636 1.8339 -0.0217
ε∞ 3.404397 3.427026 4.114434 0.162669 0.011028 0.060677
C1 0.01462 -0.00525 -0.01265
C2 0.02273 0.03274 -0.31513
C3 0.00588 0.01139 0.01665
C4 -0.01466 -0.17023 -0.16588
N1 -0.02814 -0.02498 -0.02653
N2 0.12283 0.02855 0.04699
N3 -0.06685 0.00209 0.26475
N4 0.00767 0.01411 -0.25628
O1 0.25828 0.16972 0.36973
O2 -0.14056 -0.19043 0.21007
O3 -0.08052 -0.02444 -0.22998
O4 0.18366 0.00414 -0.00363
O5 -0.12747 -0.02067 -0.01211
O6 0.05099 0.01847 0.03145
O7 0.22600 0.14913 -0.27026
O8 0.01765 0.13737 0.12220
O9 -0.17586 -0.06943 0.35161
O10 0.04044 0.02524 -0.04904
O11 -0.21844 0.00007 -0.01659
O12 0.06126 0.04368 0.04531
Mn1 -0.11929 -0.02852 -0.01514
Mn2 -0.14153 -0.00370 -0.00686
Mn3 0.02187 -0.11147 -0.02670
Mn4 -0.03120 -0.04272 -0.05863
Y1 -0.09407 0.03302 0.00880
Y2 0.15521 0.01981 -0.02296
Y3 -0.12161 -0.01113 0.00749
Y4 0.17110 0.01338 0.01333

strain xz -2%
stress 0.0345 0.0362 -0.1238 -0.3718 -1.8246 0.0206
ε∞ 3.411636 3.428454 4.115939 0.165905 0.019536 0.074624
C1 -0.01464 0.00527 0.01106
C2 -0.01243 -0.01982 0.32191
C3 -0.00569 -0.01057 -0.02012
C4 0.01286 0.16711 0.15307
N1 0.02785 0.03343 0.03530
N2 -0.12295 -0.03427 -0.06270
N3 0.07267 0.00803 -0.25029
N4 -0.01410 -0.01263 0.25006
O1 -0.26623 -0.18611 -0.38812
O2 0.13456 0.17007 -0.20766
O3 0.08415 0.03542 0.23232
O4 -0.18412 -0.00591 -0.01073
O5 0.12832 0.01929 0.02370
O6 -0.05489 -0.02071 -0.03365
O7 -0.21818 -0.13825 0.25851
O8 -0.02117 -0.13928 -0.11694
O9 0.17012 0.06236 -0.33487
O10 -0.04132 -0.02358 0.03985
O11 0.21845 0.00057 0.03178
O12 -0.06249 -0.04454 -0.04736
Mn1 0.12265 0.03536 0.01772
Mn2 0.13909 0.00388 0.01963
Mn3 -0.01920 0.11041 0.02044
Mn4 0.03659 0.03952 0.06171
Y1 0.09617 -0.03293 0.01014
Y2 -0.15630 -0.01312 0.01117
Y3 0.12207 0.00415 0.00668
Y4 -0.17182 -0.01319 -0.03262

strain xy +2%
stress 0.4180 0.4800 0.2856 -0.0470 -0.0194 1.8375
ε∞ 3.408392 3.432235 4.118797 0.163818 0.007169 0.080675
C1 0.00068 0.01258 0.01686
C2 0.18910 0.17077 0.04321
C3 -0.00381 0.00159 -0.00480
C4 0.14838 0.10406 -0.18180
N1 -0.04457 0.00644 -0.05907
N2 0.05767 0.00616 0.01072
N3 -0.06425 0.00309 0.01394
N4 0.01620 0.05735 0.03394
O1 0.17420 0.13060 0.14467
O2 0.23535 0.17678 -0.16523
O3 -0.54330 -0.48770 -0.03289
O4 -0.03397 -0.02280 0.00964
O5 0.05677 0.00694 0.00051
O6 0.03598 0.02213 0.00875
O7 -0.38308 -0.51193 0.16166
O8 0.18739 0.35212 0.11137
O9 0.06145 0.04778 -0.03441
O10 -0.08747 -0.04113 0.02628
O11 0.02424 0.00055 0.00210
O12 0.05549 0.05941 0.03788
Mn1 -0.07301 0.00438 -0.01537
Mn2 -0.03829 -0.01891 0.00864
Mn3 0.00675 -0.03669 -0.11277
Mn4 0.00145 -0.00885 -0.04178
Y1 0.04688 -0.01241 0.04308
Y2 -0.02749 0.00686 0.00106
Y3 0.03175 -0.01825 -0.00167
Y4 -0.03048 -0.01096 -0.02452

strain xy -2%
stress -0.4671 -0.5839 -0.3286 0.0341 0.0238 -1.8705
ε∞ 3.408481 3.424522 4.112618 0.164538 0.023255 0.054439
C1 -0.00050 -0.01113 -0.01626
C2 -0.22317 -0.20254 -0.04827
C3 0.00351 -0.00151 0.00155
C4 -0.17337 -0.12763 0.20144
N1 0.04558 0.00337 0.06234
N2 -0.05799 -0.00819 -0.01444
N3 0.06405 0.00408 -0.00919
N4 -0.01966 -0.05808 -0.03904
O1 -0.17931 -0.13748 -0.15013
O2 -0.24042 -0.18490 0.17183
O3 0.58651 0.52654 0.03783
O4 0.03360 0.02695 -0.01445
O5 -0.05643 -0.01170 0.00181
O6 -0.03483 -0.02350 -0.00895
O7 0.41200 0.54856 -0.17528
O8 -0.19047 -0.36764 -0.11778
O9 -0.06159 -0.04824 0.03098
O10 0.08678 0.04399 -0.02650
O11 -0.02430 -0.00501 0.00321
O12 -0.05738 -0.05643 -0.03686
Mn1 0.07338 -0.00987 0.01738
Mn2 0.03746 0.02343 -0.00813
Mn3 -0.00113 0.03557 0.11494
Mn4 -0.00238 0.01541 0.04217
Y1 -0.04629 0.00464 -0.04647
Y2 0.02780 -0.00231 -0.00272
Y3 -0.03233 0.01160 0.00095
Y4 0.03086 0.01199 0.02800
```

For the strain xx, ε∞ xx has the slope (3.399012 − 3.416686)/0.02 = -0.8837. The slope of the inverse is −ε∞⁻¹ (slope) ε∞⁻¹. Here and for the indices, ε∞ is the unstrained one of the permittivity's run, from a mesh of 6×3×2, whose xx, yy, zz, yz, xz and xy are 3.4205, 3.4324, 4.1340, 0.1694, 0.0178, 0.0691. With the light's pairs xx, yy, zz, yz, xz and xy as rows and the strains as columns, and averaged over the symmetry, p with the atoms held is:

```
 0.075   0.064   0.084  -0.013   0.014   0.002
 0.047   0.103   0.055  -0.030   0.001  -0.014
 0.144   0.139  -0.110  -0.052   0.002  -0.009
 0.019  -0.013  -0.007  -0.012   0.005   0.002
 0.006   0.003   0.001   0.003   0.014   0.031
 0.001  -0.012  -0.003   0.002   0.029  -0.057
```

The strain's forces shift the atoms by the inverse of the force constants times those forces, and the Raman tensors turn the shifts into a further change of ε∞, 4π/V times their product. That adds:

```
 0.047   0.067   0.095   0.052   0.019   0.021
 0.059  -0.022   0.114   0.015   0.004   0.017
 0.034   0.054   0.136   0.063   0.009   0.014
-0.004  -0.006   0.032  -0.007   0.000  -0.018
 0.004  -0.017   0.015  -0.002  -0.060   0.003
 0.007   0.025   0.003   0.004  -0.010  -0.002
```

So the whole tensor is:

```
 0.122   0.131   0.180   0.039   0.033   0.024
 0.106   0.081   0.170  -0.015   0.005   0.003
 0.178   0.193   0.026   0.011   0.011   0.004
 0.016  -0.018   0.025  -0.019   0.005  -0.016
 0.010  -0.015   0.016   0.001  -0.046   0.034
 0.009   0.013   0.000   0.006   0.019  -0.059
```

The strain xx was repeated from a mesh of 6×3×2, which returned these values of ε∞ for its two senses:

```
3.411353 3.426783 4.109415 0.165377 0.016672 0.068513
3.430325 3.438648 4.159887 0.173697 0.018858 0.069611
```

Its largest entry is p₃₂ = 0.193. The tests of the frequencies move the ions' part by up to 0.0005, and an error of 2% in every Raman tensor, half of the largest change that the finer mesh made in a tensor's square, by up to 0.0029. That repeat moves its column by up to 0.0055. In quadrature, and rounded up, that is ±0.007. The cutoff and the size of the strains weren't tested.

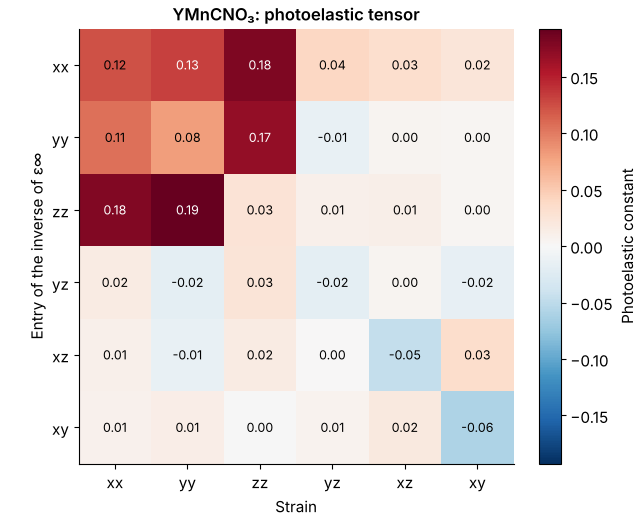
The photoelastic constants of polymorph S17 of YMnCNO3, with the atoms free: the change of each entry of the inverse of ε∞ for each strain.

The same stresses and forces give the elastic constants in GPa, with the atoms free:

```
142.5   80.1   72.1  -16.3   -9.6   -5.0
 80.1  146.4   79.8   -8.0   -6.0   -3.5
 72.1   79.8  205.8    5.5   -5.8    2.4
-16.3   -8.0    5.5   31.4   -6.3   -4.4
 -9.6   -6.0   -5.8   -6.3   27.4   -6.3
 -5.0   -3.5    2.4   -4.4   -6.3   52.1
```

Their inverse gives the strains for a pressure of 1 GPa as -0.4921, -0.3647, -0.1710, -0.4239, -0.4200, -0.1505%. Through p, ε∞ then changes by 0.02022, 0.01269 and 0.02940 along x, y and z, and over 2n that is 0.00547, 0.00342 and 0.00723 in the index for each GPa.

Sound bends light in proportion to n⁶p²/ρv³. The density ρ is 4219 kg/m³, and the speed v of a compression along each axis, taken as √(C/ρ) with that axis's own constant, is 5812, 5891 and 6985 m/s. With the light's polarisation as rows and the sound's direction as columns, the figures in 10⁻¹⁵ s³/kg are:

```
0.72  0.80  0.90
0.55  0.31  0.81
2.72  3.04  0.03
```

That leaves out the coupling to shear waves along an axis of low symmetry.

The error bars are numerical, and rounded up. They leave out the functional's own error, which is usually the larger, and all effects of temperature.

These are this log's own runs. The modes and the unstrained crystal's tensors are from those of the earlier logs, whose wall times name their builds.

```
Our DFT code, r²SCAN+rVV10+U with spin, the stress and forces of a strained cell: 28 atoms (P1 at rest), 8×4×2 k-points, 500 eV, 28 s (median of 12 runs) on one NVIDIA H100 GPU
Our DFT code, HSE06 with spin, ε∞ of a strained cell: 28 atoms (P1 at rest), 4×3×1 k-points, 500 eV, 64 s (median of 12 runs) on one NVIDIA H100 GPU
Our DFT code, HSE06 with spin, ε∞ of a strained cell, from a finer mesh: 28 atoms (P1 at rest), 6×3×2 k-points, 500 eV, 176 s (median of 2 runs) on one NVIDIA H100 GPU
```
